# The vibrations of Ce3Tl2Zn2O9

The nominal charges in Ce3Tl2Zn2O9 are Ce +4, Tl +1, Zn +2 and O -2. These are the harmonic vibrations of its low states, in a learned interatomic potential.

## S1, at 0.0 meV/atom

Harmonic phonons, in a supercell of 128 atoms: the mean frequency is 8.18 THz and the highest 20.84 THz.
This small supercell only interpolates most wave vectors, so imaginary modes in it are weak evidence of instability. They came out at q = (0.5, 0.5, 0.5), 1.31i THz (its cell is too large to follow); q = (0.5, 0.5, 0), 1.30i THz (its cell is too large to follow); q = (0.5, 0, 0.5), 1.22i THz (its cell is too large to follow); q = (0, 0.5, 0), 1.15i THz (its cell is too large to follow).
On the mesh, 0.7% of the modes came out below 0.3i THz. Imaginary modes count as real in what follows.
The zero-point energy is 50.8 meV/atom. The vibrational free energy is 7.3 meV/atom at 300 K and -253.5 at 900 K, with entropies of 3.27 and 6.33 k per atom.

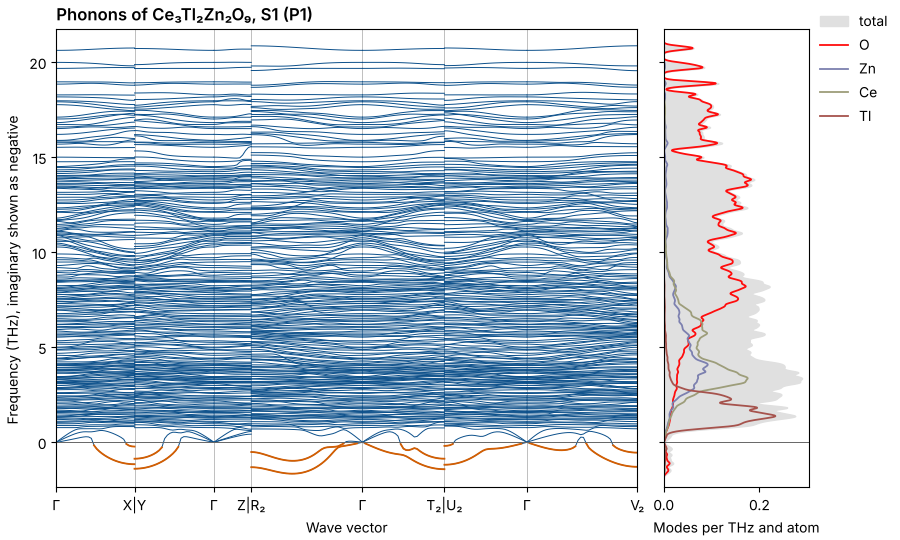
The phonon dispersion of S1, the lowest state, and its density of states by element, from finite displacements in a supercell of 512 atoms in the learned potential, with no splitting of longitudinal and transverse optical modes at Γ. Branches fall to 1.66i THz, and 0.6% of all modes lie below 0.3i THz, so it is dynamically unstable. The top tenth of the frequency range, which ends near 20.9 THz, is 96% O by kinetic energy.

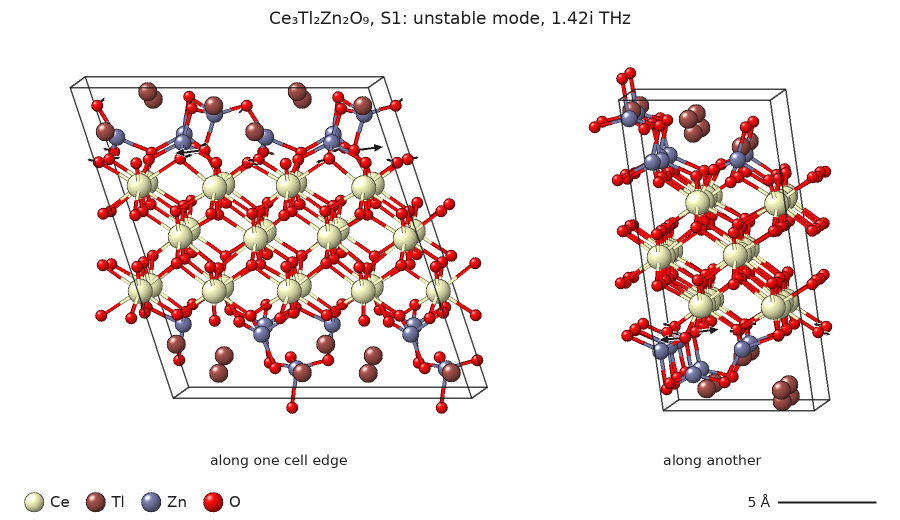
The softest mode of S1 among the wave vectors that the supercell holds, 1.42i THz at q = (0.5, 0, 0.5) in the primitive cell's axes, which is 70% O, 12% Ce and 10% Zn by kinetic energy. Moved along it and relaxed, the structure fell by 2.9 meV/atom. The arrows give the atoms' displacements, much enlarged and seen along two edges of the cell. Those under 15% of the largest are left out.

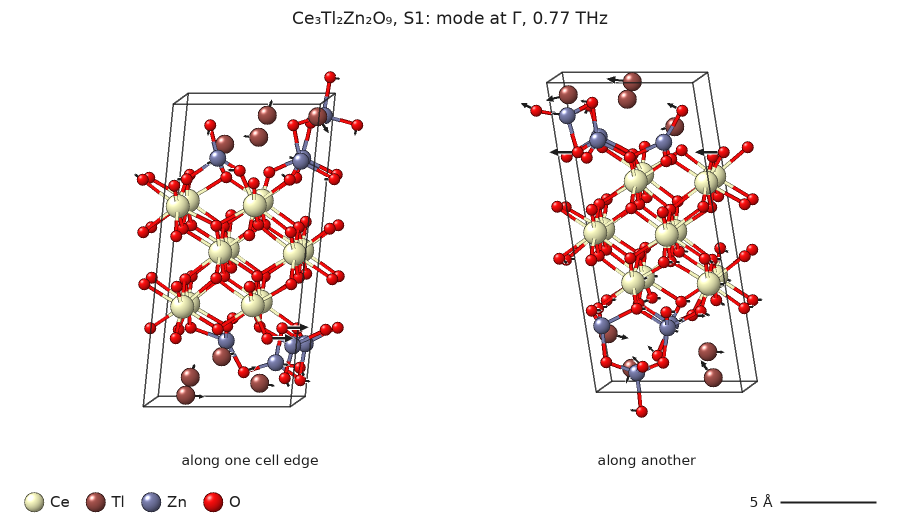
The lowest optical mode at Γ, in S1: 0.77 THz (26 cm⁻¹). By kinetic energy it is 77% Tl. The arrows give the atoms' displacements, much enlarged and seen along two edges of the cell. Those under 15% of the largest are left out.

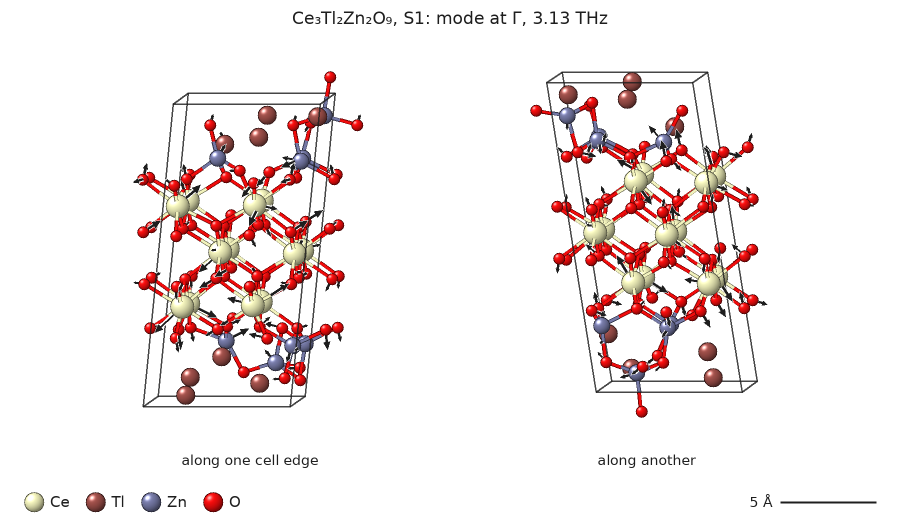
The mode at Γ in which Ce carries most of the motion, in S1: 3.13 THz (105 cm⁻¹). By kinetic energy it is 82% Ce and 10% Zn. The arrows give the atoms' displacements, much enlarged and seen along two edges of the cell. Those under 15% of the largest are left out.

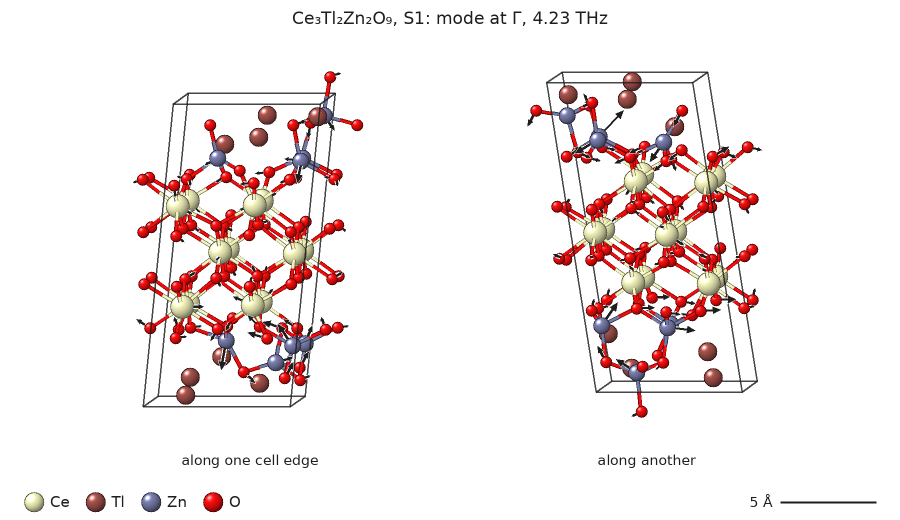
The mode at Γ in which Zn carries most of the motion, in S1: 4.23 THz (141 cm⁻¹). By kinetic energy it is 57% Zn, 26% Ce and 14% O. The arrows give the atoms' displacements, much enlarged and seen along two edges of the cell. Those under 15% of the largest are left out.

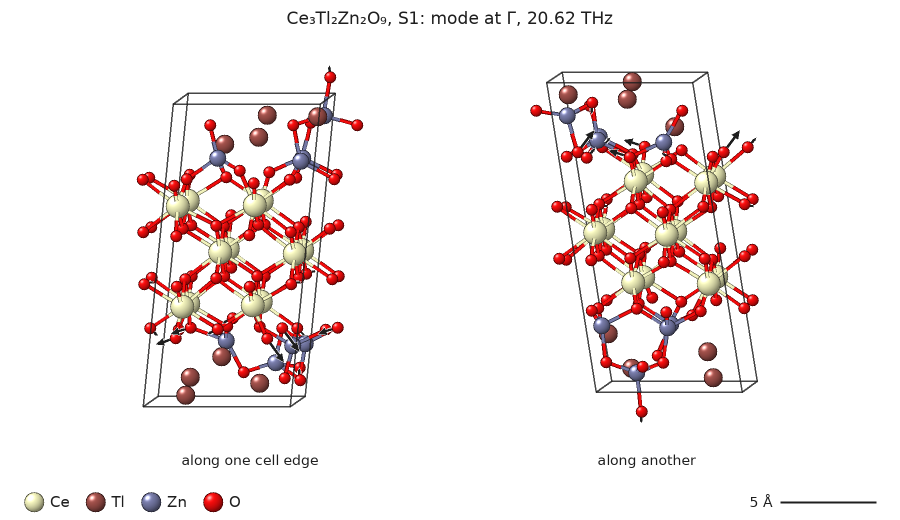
The highest mode at Γ, in S1: 20.62 THz (688 cm⁻¹). By kinetic energy it is 97% O. The arrows give the atoms' displacements, much enlarged and seen along two edges of the cell. Those under 15% of the largest are left out.

## S22, at +8.8 meV/atom

Harmonic phonons, in a supercell of 128 atoms: the mean frequency is 8.18 THz and the highest 20.40 THz.
This small supercell only interpolates most wave vectors, so imaginary modes in it are weak evidence of instability. They came out at q = (0.5, 0, 0), 1.51i THz (its cell is too large to follow); q = (0, 0.5, 0), 1.25i THz (its cell is too large to follow); q = (0.5, 0.5, 0.5), 1.24i THz (its cell is too large to follow); q = (0, 0.5, 0.5), 1.24i THz (its cell is too large to follow).
On the mesh, 0.6% of the modes came out below 0.3i THz. Imaginary modes count as real in what follows.
The zero-point energy is 50.8 meV/atom. The vibrational free energy is 7.6 meV/atom at 300 K and -252.6 at 900 K, with entropies of 3.26 and 6.32 k per atom.

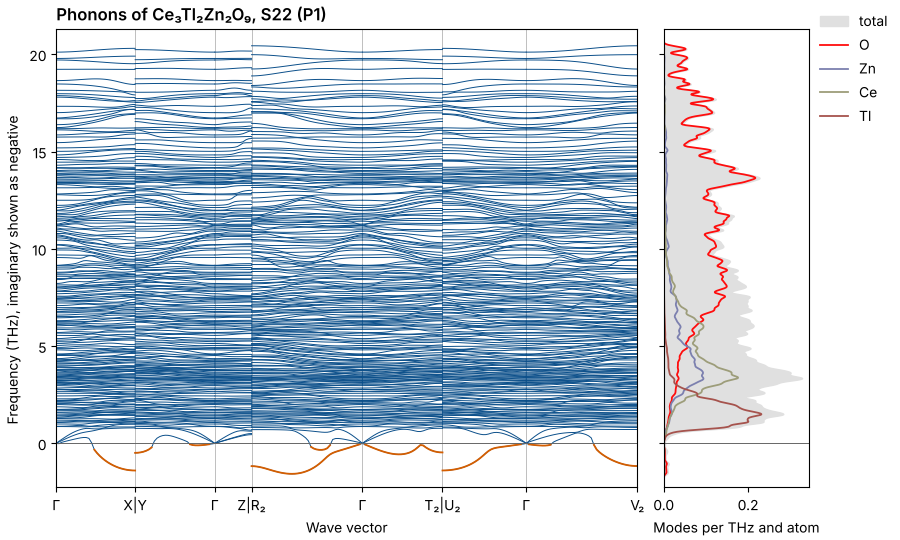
The phonon dispersion of S22, at +8.8 meV/atom, and its density of states by element, from finite displacements in a supercell of 512 atoms in the learned potential, with no splitting of longitudinal and transverse optical modes at Γ. Branches fall to 1.57i THz, and 0.3% of all modes lie below 0.3i THz, so it is dynamically unstable. The top tenth of the frequency range, which ends near 20.4 THz, is 96% O by kinetic energy.

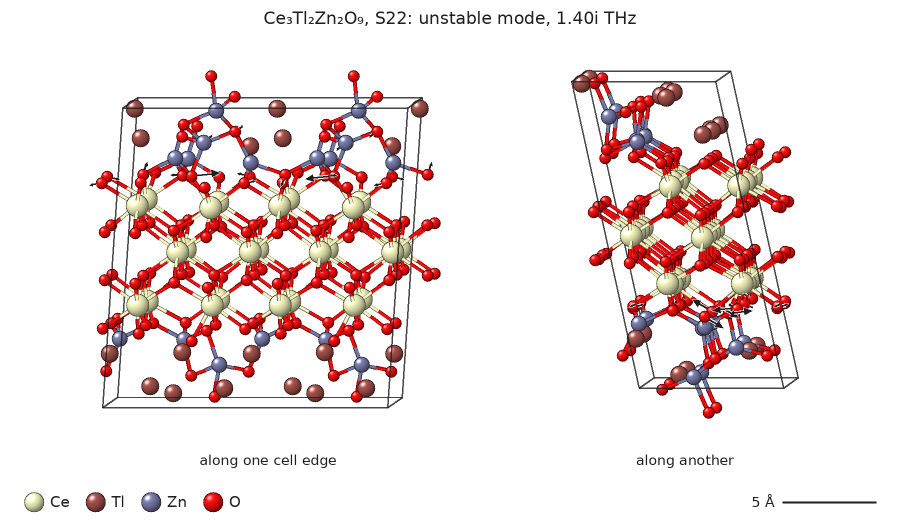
The softest mode of S22 among the wave vectors that the supercell holds, 1.40i THz at q = (0.5, 0, 0) in the primitive cell's axes, which is 70% O, 12% Ce and 12% Zn by kinetic energy. Moved along it and relaxed, the structure fell by 0.9 meV/atom. The arrows give the atoms' displacements, much enlarged and seen along two edges of the cell. Those under 15% of the largest are left out.

## S27, at +9.0 meV/atom

Harmonic phonons, in a supercell of 128 atoms: the mean frequency is 8.16 THz and the highest 20.65 THz.
This small supercell only interpolates most wave vectors, so imaginary modes in it are weak evidence of instability. They came out at q = (0.5, 0, 0.5), 1.62i THz (its cell is too large to follow); q = (0.5, 0, 0), 1.14i THz (its cell is too large to follow); q = (0.5, 0.5, 0), 0.73i THz (its cell is too large to follow); q = (0.5, 0.5, 0.5), 0.72i THz (its cell is too large to follow).
On the mesh, 0.4% of the modes came out below 0.3i THz. Imaginary modes count as real in what follows.
The zero-point energy is 50.6 meV/atom. The vibrational free energy is 6.7 meV/atom at 300 K and -255.4 at 900 K, with entropies of 3.30 and 6.36 k per atom.

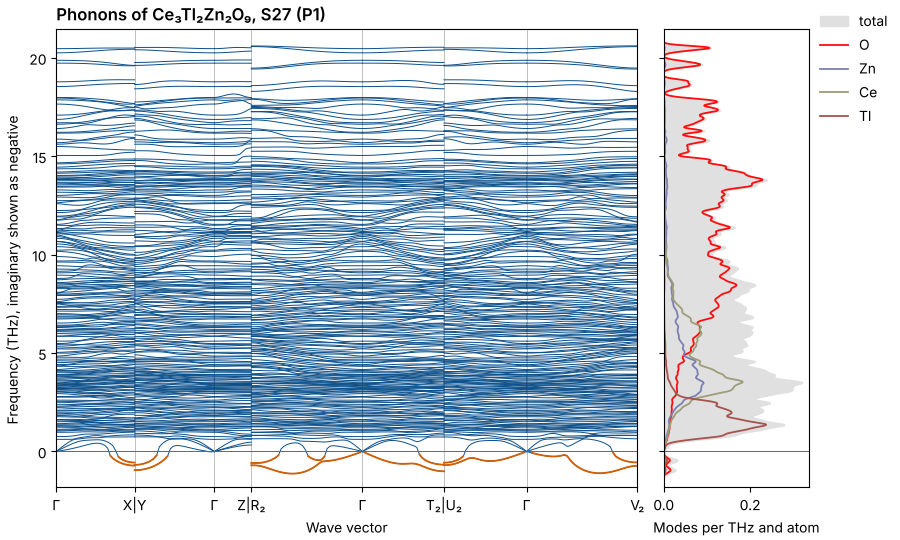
The phonon dispersion of S27, at +9.0 meV/atom, and its density of states by element, from finite displacements in a supercell of 512 atoms in the learned potential, with no splitting of longitudinal and transverse optical modes at Γ. Branches fall to 1.13i THz, and 0.6% of all modes lie below 0.3i THz, so it is dynamically unstable. The top tenth of the frequency range, which ends near 20.6 THz, is 95% O by kinetic energy.

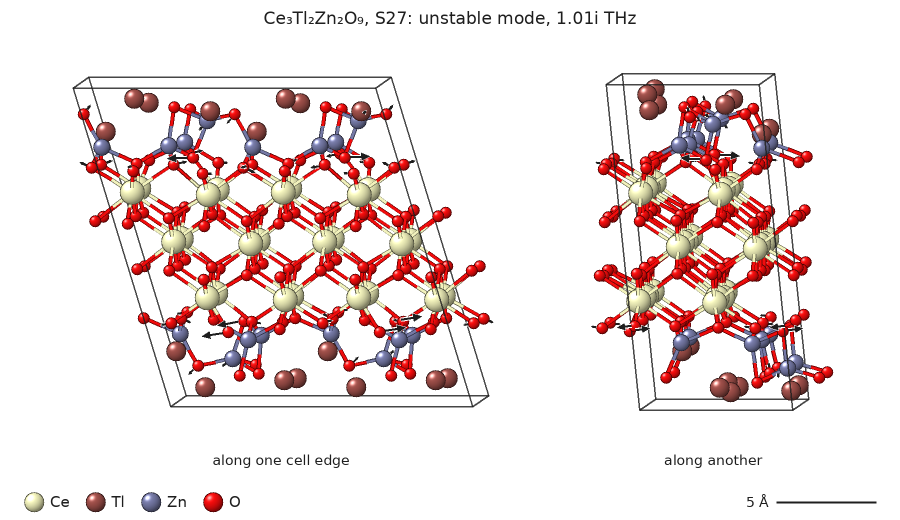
The softest mode of S27 among the wave vectors that the supercell holds, 1.01i THz at q = (0.5, 0, 0.5) in the primitive cell's axes, which is 63% O, 15% Ce and 13% Zn by kinetic energy. Moved along it and relaxed, the structure fell by 1.1 meV/atom. The arrows give the atoms' displacements, much enlarged and seen along two edges of the cell. Those under 15% of the largest are left out.
